# The orderings of KRbV3AgO9 on framework F2

The nominal charges in KRbV3AgO9 are K +1, Rb +1, V +5, Ag +1 and O -2. This lists ways in which its elements can be arranged on one framework, each relaxed, atoms and cell together. These energies come from a learned interatomic potential, not from DFT, and are for static structures at zero pressure.

Framework F2 was taken from state S238. In its cell of 60 atoms, K, Rb and Ag share sites, which gives 34650 arrangements. With the shared sites taken as alike it has space group Pnma, and 6 symmetry operations map the cell on itself. 1431 distinct ones were relaxed. A lattice cluster expansion proposed most of them, by importance sampling, but every energy is the potential's own. In 9 the atoms left the framework as they relaxed.

The mean cell, in Å and degrees: a 8.512, b 10.655, c 11.819, α 102.4, β 97.6, γ 110.8
Its other atoms, in fractional coordinates:
V 0.634 0.989 0.051
V 0.268 0.121 0.450
V 0.939 0.082 0.545
V 0.574 0.219 0.955
V 0.301 0.653 0.050
V 0.933 0.788 0.449
V 0.605 0.749 0.545
V 0.242 0.885 0.957
V 0.966 0.320 0.047
V 0.602 0.455 0.451
V 0.272 0.416 0.546
V 0.909 0.552 0.955
O 0.752 0.170 0.034
O 0.454 0.043 0.981
O 0.797 0.888 0.515
O 0.400 0.315 0.468
O 0.969 0.134 0.689
O 0.499 0.180 0.813
O 0.723 0.020 0.190
O 0.255 0.058 0.309
O 0.795 0.130 0.487
O 0.806 0.633 0.024
O 0.720 0.902 0.971
O 0.751 0.422 0.525
O 0.419 0.841 0.043
O 0.123 0.707 0.981
O 0.479 0.557 0.533
O 0.062 0.980 0.464
O 0.640 0.815 0.688
O 0.182 0.843 0.813
O 0.378 0.674 0.190
O 0.928 0.722 0.310
O 0.450 0.784 0.482
O 0.477 0.308 0.021
O 0.397 0.574 0.971
O 0.411 0.085 0.525
O 0.087 0.499 0.027
O 0.789 0.369 0.969
O 0.139 0.222 0.524
O 0.725 0.647 0.462
O 0.286 0.473 0.687
O 0.840 0.522 0.813
O 0.043 0.355 0.189
O 0.586 0.390 0.309
O 0.130 0.456 0.474
O 0.128 0.966 0.013
O 0.062 0.233 0.977
O 0.073 0.755 0.531
The shared sites:
1 0.510 0.938 0.330
2 0.624 0.553 0.172
3 0.840 0.276 0.331
4 0.283 0.221 0.168
5 0.700 0.266 0.673
6 0.954 0.886 0.169
7 0.589 0.648 0.823
8 0.256 0.316 0.831
9 0.924 0.983 0.833
10 0.370 0.929 0.669
11 0.168 0.608 0.329
12 0.041 0.595 0.671

Each line gives the elements on the shared sites in that order, the space group before relaxing if it isn't P1, the number of arrangements that symmetry makes the same as this one, the relaxed volume in Å³/atom, and the energy in meV per atom above the lowest state of KRbV3AgO9 that the search found. These are the 100 lowest of the 1431, in no order.

K Ag Ag Ag Rb Rb K Rb Rb K Ag K, ×6, 16.01, +12.9
Rb K Ag Ag K K Ag K Rb Rb Rb Ag, ×6, 16.09, +13.4
Ag Ag K K K K Rb Rb Rb Ag Ag Rb, ×6, 15.79, +12.2
Rb K Ag Ag K Rb Rb K Rb K Ag Ag, ×6, 15.79, +13.1
Rb Ag Ag Ag Rb Rb Ag K K K K Rb, ×6, 15.84, +13.4
Ag Ag K Rb K Ag Rb K K Rb Ag Rb, ×6, 16.03, +13.0
Ag K K K K Ag Rb Ag Rb Rb Rb Ag, ×6, 15.90, +13.0
K Rb Ag K Ag K Ag K Rb Rb Rb Ag, ×6, 15.75, +11.5
K Rb K K Rb K Rb Rb Ag Ag Ag Ag, ×6, 15.79, +12.7
K K Ag Ag K Rb Ag K Rb Rb Rb Ag, ×6, 16.08, +13.2
Rb K Ag Ag K Rb Ag Rb K K Rb Ag, ×6, 16.11, +13.3
Rb Ag Ag Ag K K K Rb K Rb Ag Rb, ×6, 16.03, +13.3
K Rb K Ag Rb K Rb K Ag Rb Ag Ag, ×6, 15.62, +13.4
Rb Rb K Ag K Rb K Rb Ag K Ag Ag, ×6, 15.80, +13.1
K Rb K K K Rb Rb Rb Ag Ag Ag Ag, ×6, 15.78, +11.1
Ag Ag Rb Rb K Rb K Rb K Ag Ag K, ×6, 15.77, +12.9
Ag Ag Rb Rb K K Rb Ag K Ag Rb K, ×6, 15.76, +13.4
Ag K Rb Rb Ag K K Ag Rb Ag K Rb, ×6, 15.77, +12.2
Ag Rb K Rb Ag Ag K Ag K Rb K Rb, ×6, 16.09, +13.0
K Rb K K Rb Rb K Rb Ag Ag Ag Ag, ×6, 15.77, +11.4
Rb Rb Ag Rb Ag Ag Ag Rb K K K K, ×6, 15.61, +12.2
K K Ag K Rb Rb Rb Rb Ag K Ag Ag, ×6, 15.77, +13.2
K K K K Rb Rb Rb Rb Ag Ag Ag Ag, ×6, 15.74, +10.9
K Ag Rb Rb K Rb K K Ag Ag Ag Rb, ×6, 16.10, +13.4
K Rb Rb Rb K Rb K K Ag Ag Ag Ag, ×6, 15.79, +13.0
Rb Ag K Rb Rb K K K Ag Ag Ag Rb, ×6, 16.08, +12.9
K K Ag Rb Ag Rb Ag K Rb K Rb Ag, ×6, 15.81, +13.3
Ag Rb K K Ag Ag Rb Ag Rb Rb K K, ×6, 16.07, +12.6
K Rb Ag K Ag Ag Ag K Rb Rb Rb K, ×3, 15.77, +12.7
Ag K Rb Rb Ag K Rb Ag K Ag Rb K, ×6, 15.75, +12.3
Ag Rb Ag Ag K Ag Rb K Rb K Rb K, ×6, 15.97, +13.2
K Rb Rb K K Rb K Rb Ag Ag Ag Ag, ×6, 15.78, +12.4
K K Ag Ag Rb K Ag Rb Rb Rb K Ag, ×6, 16.09, +13.1
Rb K Rb K K Rb Ag K Ag Ag Rb Ag, ×6, 16.08, +12.9
K Rb Ag K Ag Ag Ag Rb Rb K Rb K, ×6, 15.81, +13.3
Ag Rb K K Ag Rb Rb Ag Rb Ag K K, ×6, 15.82, +13.1
K K Ag Ag Rb K Rb Rb K Rb Ag Ag, ×6, 15.78, +12.8
K K Rb K Rb Rb K Rb Ag Ag Ag Ag, ×6, 15.76, +12.3
Ag Rb K Rb Ag K K Ag Rb Ag K Rb, ×6, 15.77, +12.1
K K Rb K K Rb Rb Rb Ag Ag Ag Ag, ×6, 15.76, +12.1
K K Ag Ag K Rb K Rb Rb Rb Ag Ag, ×6, 15.77, +13.0
Rb K K K Rb K Rb Rb Ag Ag Ag Ag, ×6, 15.76, +12.5
K K Rb Rb Ag K Rb Ag Ag Ag K Rb, ×6, 15.97, +12.9
Ag K Ag K Ag Ag K Rb Rb K Rb Rb, ×6, 15.79, +12.8
K Rb Ag Ag K Rb Ag Rb K Rb K Ag, ×6, 16.08, +12.9
K K Ag Ag Rb K Ag Rb Rb K Rb Ag, ×6, 16.09, +13.0
Rb Rb K K K K Rb Rb Ag Ag Ag Ag, ×6, 15.81, +13.1
Rb Ag K Rb Rb Rb K K Ag Ag Ag K, ×6, 16.08, +13.3
Ag K K Rb Ag Ag Rb Ag Rb Rb K K, ×6, 16.08, +13.0
K Rb Ag K Ag Rb Ag K Rb K Rb Ag, ×6, 15.77, +12.1
Ag Rb Ag Ag Rb Ag Rb K Rb K K K, ×6, 16.02, +13.1
Rb Ag Ag Ag Rb K K Ag K Rb K Rb, ×6, 15.82, +13.2
Ag Rb K Rb Ag Ag Rb Ag K K K Rb, ×6, 16.07, +12.8
K K K Ag Rb Rb Rb Rb Ag Ag Ag K, ×6, 15.83, +13.2
Ag Rb Ag Ag Rb Ag K K K Rb K Rb, ×6, 16.04, +13.3
Ag Ag Rb Rb K Rb K Ag Rb Ag K K, ×6, 15.60, +13.0
K K K Rb Rb Rb K Rb Ag Ag Ag Ag, ×6, 15.76, +11.7
K K K Rb K Rb Rb Rb Ag Ag Ag Ag, ×6, 15.77, +11.5
Ag Rb K K Ag Ag Rb Ag K Rb K Rb, ×6, 16.07, +12.8
K Rb K Rb K Rb K Rb Ag Ag Ag Ag, ×6, 15.78, +11.5
Rb K Ag K Ag Ag K Rb Rb K Rb Ag, ×6, 15.70, +13.3
K K Rb K Rb Rb Rb K Ag Ag Ag Ag, ×6, 15.76, +12.5
K Rb Rb Rb Ag Rb Ag Ag K K K Ag, ×6, 16.08, +13.2
Rb Ag K Rb K K K Rb Ag Ag Ag Rb, ×3, 16.07, +12.5
Rb K Ag Ag Rb Rb K K K Rb Ag Ag, ×6, 15.75, +13.2
Ag Ag Rb Rb Ag K Rb Ag Rb K K K, ×6, 15.84, +13.3
K K Rb Rb Ag K K Ag Ag Ag Rb Rb, ×6, 16.03, +13.3
Rb Ag Rb K Rb K K K Ag Ag Ag Rb, ×3, 16.10, +13.0
K Rb Ag Ag Rb K Rb Rb K K Ag Ag, ×6, 15.79, +12.5
Rb Ag K K K Rb Rb Rb Ag Ag Ag K, ×6, 16.08, +12.9
Ag K Rb Ag Rb Ag K Ag K Rb Rb K, ×6, 15.79, +12.8
K Rb K K Rb Rb Rb K Ag Ag Ag Ag, ×6, 15.79, +11.9
Ag Ag Rb Rb Rb Rb K K K Ag Ag K, ×6, 15.77, +13.2
Ag K Rb K Ag Ag Rb Ag K Rb K Rb, ×6, 16.09, +12.9
Rb Rb K Ag Ag K Rb Rb K K Ag Ag, ×6, 15.83, +13.4
Ag Rb K Rb Ag Rb K Ag Rb Ag K K, ×6, 15.80, +12.0
Rb Rb Ag K Ag Rb Ag K K Rb K Ag, ×6, 15.77, +13.3
Rb Ag Ag Ag Rb K K K K Rb Ag Rb, ×6, 16.03, +12.9
K Rb K Rb Ag Rb Rb K Ag Ag Ag K, ×6, 15.92, +13.2
K Rb Ag K Ag Ag K Rb Rb K Rb Ag, ×6, 15.74, +13.2
Rb K Ag Ag K K Ag Rb Rb Ag Rb K, ×6, 15.92, +13.4
K Rb Ag Ag K Rb Ag Rb Rb K K Ag, ×3, 16.03, +11.8
K K K K Ag Rb Rb Rb Rb Ag Ag Ag, ×6, 15.65, +13.4
Rb K Ag Rb K Ag Ag Rb K Ag Rb K, ×6, 15.72, +12.2
Ag K Rb Rb Ag Ag Rb Ag K Rb K K, ×6, 16.10, +13.2
K K K K Rb Rb Ag Rb Ag Ag Rb Ag, ×6, 15.99, +13.3
Ag Rb Rb K Ag K Rb Ag K Ag K Rb, ×6, 15.77, +13.2
Rb K Ag Ag Rb Rb Ag Rb K K K Ag, ×6, 16.08, +13.3
Ag Rb K Rb Ag Ag Rb Ag K K Rb K, ×6, 16.07, +13.0
Ag K Rb Rb Ag Rb Rb Ag K Ag K K, ×6, 15.78, +11.7
Ag Rb K K Ag Ag K Ag Rb Rb K Rb, ×6, 16.09, +13.2
K Rb K K Ag Rb Rb Rb Ag Ag Ag K, ×6, 15.84, +13.1
Rb Ag K K Rb Rb Ag K Ag Ag Rb K, ×6, 15.86, +13.2
K Ag Rb Rb K Rb Rb K Ag Ag Ag K, ×6, 16.08, +12.8
Ag Rb Ag Rb Ag Ag K K Rb Rb K K, ×6, 15.75, +11.6
K Rb K Rb Ag Rb Ag Ag Rb K K Ag, ×6, 16.02, +12.9
Rb Rb Rb K Ag K K Ag Ag Ag K Rb, ×6, 16.03, +13.3
Ag Rb K Rb Ag Ag Rb Ag K Rb K K, ×6, 16.07, +12.6
Ag K Ag Rb Ag Ag Rb K Rb Rb K K, ×6, 15.79, +12.9
K K K Ag Ag Rb Rb Rb Rb K Ag Ag, ×6, 15.84, +13.4

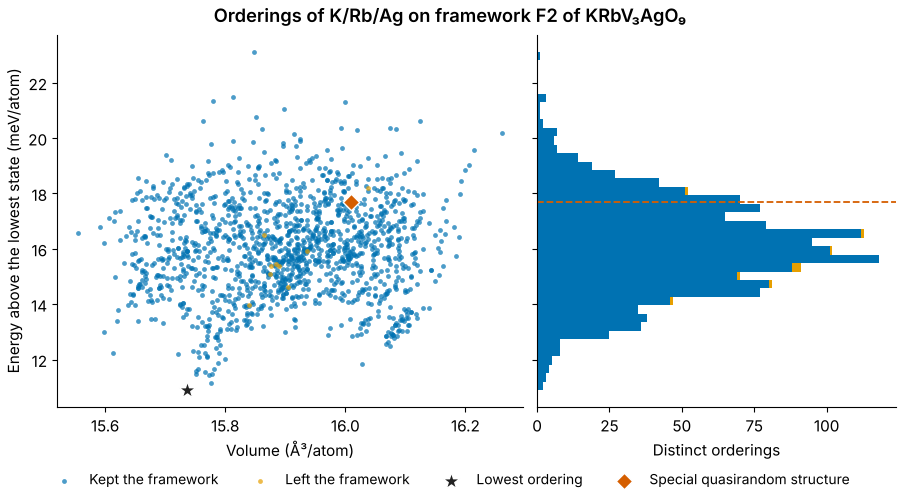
A sample of 1,431 orderings of K/Rb/Ag in the 60-atom cell of framework F2, weighted towards low energies, lies from +10.9 to +23.1 meV/atom once relaxed. The special quasirandom structure lies at +17.7. In 9 the atoms left the framework.
